# Compression and biaxial strain: Zr2Si3Se9O, polymorph S1

The nominal charges in Zr2Si3Se9O are Zr +4, Si +4, Se -2 and O -2.

## Compression and biaxial strain of Zr2Si3Se9O, polymorph S1

The elastic constants hold for small strains. These calculations go further, to see how the crystal stiffens under pressure, which of its bonds give way, and what it would cost to hold it to a substrate. They also follow its gap.

### The set-up

The settings and the unstrained structure are those of the elastic constants: VASP with plane waves up to 600 eV and r²SCAN+rVV10, in a cell of 45 atoms with a 5×2×1 k-mesh. There is no spin polarisation or spin–orbit coupling. Normal stresses first have the finite basis's offset taken off, which the strained cells put at 0.119 GPa, with tension positive, times the unstrained volume over the cell's own. The unstrained cell keeps a stress of -0.006 0.018 -0.003 0.000 0.006 0.000 GPa, with tension positive and in the order xx, yy, zz, yz, xz, xy. All pressures, stresses and energies here are counted from the unstrained cell's. A gap is the least over the k-mesh and the two k-points at which an earlier k-mesh had its band edges, so an edge that moved elsewhere, or to another k-point that was equivalent before the strain, would be missed. The k-points are in the calculated cell's reciprocal vectors. A relaxation starts from a guess in the open learned potential PET-OMat, as far as that stays near the start, and DFT takes it to forces under 10 meV/Å, or 20 after eight points. One that doesn't get there may end by repeating its best geometry. For each point the listings have VASP's last cycle, its energy in eV and its stress, and then the largest force. The stress is in kbar, in the order xx, yy, zz, xy, yz, zx, and is positive in compression, so a tenth of the mean of the first three is a pressure in GPa. The unstrained cell's last point was:

```
DAV:  14    -0.674664722058E+03    0.50932E-10   -0.29241E-10  1176   0.942E-05
   1 F= -.67466472E+03 E0= -.67466472E+03  d E =-.240549E-35
  in kB      -1.12950    -1.36072    -1.15155     0.00000     0.00000    -0.05797
```

The levels, in eV, are:

```
on the mesh  k = 0.0000 0.5000 0.0000  highest filled 3.0090  lowest empty 3.5779
at an edge   k = 0.0000 0.5000 0.0000  highest filled 3.0091  lowest empty 3.5779
```

The gap is 3.5779 − 3.0091 = 0.5688 eV.

### Under pressure

At each pressure the cell and the atoms relax to the least enthalpy, E + PV. The cell keeps its atoms and whatever symmetry it has, so a transition that needs a larger or less symmetric one would not show. Space groups are those found within 0.01 Å.

At a target of 0.50 GPa the points were:

```
point 1
DAV:  12    -0.674614997385E+03   -0.43507E-06   -0.12056E-06  1680   0.614E-03
   1 F= -.67461500E+03 E0= -.67461500E+03  d E =-.411677E-32
  in kB       3.57818     3.24534     3.49563     0.00000     0.00000     0.04414
  largest force 37.6 meV/Å
point 2
DAV:   9    -0.674614797800E+03   -0.93145E-06   -0.73534E-06  2296   0.833E-03
   1 F= -.67461480E+03 E0= -.67461480E+03  d E =-.450589E-36
  in kB       3.84365     3.59703     3.80819     0.00000     0.00000    -0.03891
  largest force 12.2 meV/Å
point 3
DAV:   8    -0.674614764614E+03    0.72342E-06   -0.41415E-06  1880   0.673E-03
   1 F= -.67461476E+03 E0= -.67461476E+03  d E =-.539908E-37
  in kB       3.86110     3.62485     3.84478     0.00000     0.00000    -0.05731
  largest force 4.8 meV/Å
```

The last point's cell, positions and forces are:

```
  volume of cell :     1136.47
      direct lattice vectors                 reciprocal lattice vectors
    -0.000000000 -3.568046292 -0.000000000     0.033680036 -0.280265422  0.000957212
    14.847061578  1.784023146 -0.051790518     0.067360073 -0.000000000  0.001914424
    -0.609767164  0.000000000 21.454995313     0.000162601 -0.000000000  0.046613813

 POSITION                                       TOTAL-FORCE (eV/Angst)
 -----------------------------------------------------------------------------------
      8.63599      0.00000      0.43042         0.001414      0.000000      0.003443
      1.22931      0.00000     15.92484        -0.000091     -0.000000     -0.000526
     13.55538     -0.00000      8.23905         0.001478     -0.000000     -0.001638
      7.01008      0.00000      0.53126         0.001753     -0.000000     -0.000870
      2.81551     -0.00000     16.26138         0.001133      0.000000      0.000474
      1.08525     -1.78402      4.68507        -0.000004     -0.000000     -0.000609
     -0.30490     -0.00000     16.46606         0.001257      0.000000      0.001627
     14.30104      0.00000      9.69218         0.000871      0.000000      0.000988
      7.61011     -1.78402     16.63870        -0.000621     -0.000000      0.000218
     12.13463     -0.00000      7.44340         0.000322      0.000000      0.000935
     10.07075      0.00000      1.19397        -0.000663     -0.000000      0.000259
      5.18741     -1.78402     10.19107        -0.000473     -0.000000     -0.000128
      6.20839     -0.00000      2.65329         0.000246      0.000000      0.000188
      3.85028     -1.78402     15.26364         0.000079      0.000000      0.000121
      3.07150      0.00000     18.52290         0.000343      0.000000      0.001113
      6.65479      0.00000     17.73558        -0.000844     -0.000000     -0.003405
      2.50177     -1.78402      2.92742        -0.000259     -0.000000      0.000074
     14.01258      0.00000      3.39349         0.000205     -0.000000     -0.000170
      2.78016     -0.00000      0.10059        -0.000351     -0.000000     -0.000473
     14.59691      0.00000      0.01177        -0.000292     -0.000000     -0.000385
      5.55259     -1.78402     20.82699        -0.002190     -0.000000      0.000693
     14.31046     -1.78402     18.66431        -0.002131      0.000000      0.000503
      0.88229      0.00000      9.93460         0.000897      0.000000      0.000152
     12.87472      0.00000     11.43729        -0.001354      0.000000      0.000779
      4.94659      0.00000     11.63543         0.001177      0.000000      0.000274
      9.87981     -1.78402     16.72338        -0.000216     -0.000000     -0.000983
      7.41000     -1.78402     14.37451        -0.000876     -0.000000     -0.000372
     11.27697     -1.78402     13.65614         0.000237     -0.000000     -0.000348
      8.96384     -0.00000     11.80773         0.000215      0.000000      0.001897
     13.42728      0.00000     15.51667        -0.000977     -0.000000     -0.000885
     10.37565      0.00000      8.88265        -0.001547     -0.000000     -0.000585
     11.35833     -1.78402      0.53609        -0.000011      0.000000      0.000793
      9.74507      0.00000      3.44335        -0.000414     -0.000000     -0.000382
      1.29456      0.00000      6.13543         0.000833      0.000000      0.000586
      7.04489     -1.78402      8.89451         0.000743     -0.000000     -0.000386
      3.72231     -1.78402      8.44191        -0.000762      0.000000      0.000865
      8.07949      0.00000      6.13402         0.000090      0.000000      0.000195
      5.17247     -1.78402      5.35078        -0.000638      0.000000      0.000415
     11.98737     -1.78402      6.01361        -0.002317     -0.000000     -0.001451
      1.33365     -1.78402     19.77685         0.001276     -0.000000     -0.000911
      0.60506      0.00000      1.82203         0.001727     -0.000000     -0.001034
     10.75836     -1.78402     10.96254        -0.000583      0.000000      0.002181
      9.57633      0.00000     14.56653         0.000468      0.000000      0.002706
      7.73094     -1.78402      4.19848        -0.000667     -0.000000     -0.001371
      5.54419      0.00000      7.27090         0.001517     -0.000000     -0.004566
 -----------------------------------------------------------------------------------
    total drift:                                0.000194     -0.000208      0.003747
```

The levels, in eV, are:

```
on the mesh  k = 0.0000 0.5000 0.0000  highest filled 3.2815  lowest empty 3.8229
at an edge   k = 0.0000 0.5000 0.0000  highest filled 3.2819  lowest empty 3.8228
```

The gap is 3.8228 − 3.2819 = 0.5409 eV.

At a target of 1.50 GPa the points were:

```
point 1
DAV:  12    -0.674348178111E+03    0.18214E-06   -0.89704E-07  1680   0.572E-03
   1 F= -.67434818E+03 E0= -.67434818E+03  d E =-.120435E-13
  in kB      13.06108    13.04349    13.10627     0.00000     0.00000     0.15868
  largest force 55.8 meV/Å
point 2
DAV:  10    -0.674342746422E+03   -0.12635E-06   -0.24172E-06  1792   0.885E-03
   1 F= -.67434275E+03 E0= -.67434275E+03  d E =-.369013E-19
  in kB      13.77733    13.52591    13.75598     0.00000    -0.00000    -0.11760
  largest force 17.0 meV/Å
point 3
DAV:   8    -0.674340021711E+03   -0.38082E-07   -0.50987E-06  1976   0.975E-03
   1 F= -.67434002E+03 E0= -.67434002E+03  d E =-.641872E-12
  in kB      13.83230    13.58603    13.77011     0.00000    -0.00000    -0.06424
  largest force 7.2 meV/Å
```

The last point's cell, positions and forces are:

```
  volume of cell :     1091.25
      direct lattice vectors                 reciprocal lattice vectors
     0.000000006 -3.556704157  0.000000000     0.034389264 -0.281159173  0.001144899
    14.543541680  1.778352103 -0.123761570     0.068778528  0.000000000  0.002289798
    -0.702545320  0.000000000 21.102309499     0.000403375  0.000000000  0.047401607

 POSITION                                       TOTAL-FORCE (eV/Angst)
 -----------------------------------------------------------------------------------
      8.43249      0.00000      0.29752        -0.000138     -0.000000      0.000136
      1.11364      0.00000     15.56824        -0.001090     -0.000000     -0.000612
     13.31464      0.00000      8.04100        -0.001992     -0.000000      0.000151
      6.81079      0.00000      0.42706         0.000595      0.000000     -0.000131
      2.69632      0.00000     15.91067         0.002268      0.000000      0.000463
      1.02406     -1.77835      4.64657        -0.002410     -0.000000     -0.000818
     -0.40964      0.00000     16.13464         0.003032      0.000000      0.002096
     14.02625      0.00000      9.51231         0.002681      0.000000     -0.006353
      7.40473     -1.77835     16.41635         0.000327      0.000000     -0.000081
     11.89710      0.00000      7.23987         0.001666      0.000000      0.000672
      9.87262      0.00000      1.04753         0.001711      0.000000      0.000227
      5.03672     -1.77835     10.06763         0.000903      0.000000     -0.001109
      6.02297      0.00000      2.54707        -0.000317     -0.000000     -0.000165
      3.73079     -1.77835     14.91565         0.000630      0.000000     -0.001354
      2.92840      0.00000     18.16824         0.001467      0.000000      0.001837
      6.45272      0.00000     17.51157        -0.000707     -0.000000      0.001175
      2.43361     -1.77835      2.88860         0.000125      0.000000     -0.001894
     13.64681      0.00000      3.28509        -0.001252     -0.000000     -0.000055
      2.72395      0.00000      0.09955         0.000984      0.000000      0.000294
     14.24323      0.00000     -0.09291        -0.000412     -0.000000     -0.001099
      5.24957     -1.77835     20.38337        -0.002736     -0.000000     -0.000854
     13.87619     -1.77835     18.24987        -0.003279     -0.000000      0.000268
      0.90374      0.00000      9.87515         0.000443      0.000000     -0.000545
     12.56932      0.00000     11.21859        -0.002719     -0.000000      0.001701
      4.78180      0.00000     11.51105        -0.000102     -0.000000      0.000542
      9.67021     -1.77835     16.50470         0.000292      0.000000      0.000900
      7.18194     -1.77835     14.15591         0.000046     -0.000000     -0.001645
     10.97490     -1.77835     13.38022         0.001402      0.000000      0.000651
      8.67907      0.00000     11.58366        -0.001015     -0.000000      0.000783
     13.02273      0.00000     15.11960        -0.001742     -0.000000     -0.002340
     10.11979      0.00000      8.64507        -0.002573     -0.000000     -0.001514
     11.15131     -1.77835      0.37169         0.000080      0.000000     -0.000779
      9.56826      0.00000      3.29583        -0.000394     -0.000000     -0.000318
      1.24048      0.00000      6.09611        -0.000682     -0.000000      0.007140
      6.88968     -1.77835      8.76483         0.000510      0.000000      0.001012
      3.57800     -1.77835      8.31771        -0.000691     -0.000000      0.000066
      7.91407      0.00000      5.99562        -0.000655     -0.000000      0.000480
      5.01373     -1.77835      5.23033         0.001341      0.000000     -0.000445
     11.74523     -1.77835      5.81171         0.000166      0.000000     -0.001828
      1.19853     -1.77835     19.42023         0.002465      0.000000      0.000544
      0.53844      0.00000      1.79461        -0.000748     -0.000000     -0.000847
     10.46034     -1.77835     10.71520         0.000840      0.000000      0.002222
      9.32484      0.00000     14.35405         0.001470      0.000000      0.002686
      7.56115     -1.77835      4.06584        -0.000533     -0.000000      0.000059
      5.38864      0.00000      7.14591         0.000741      0.000000     -0.001319
 -----------------------------------------------------------------------------------
    total drift:                               -0.004482     -0.000202      0.002904
```

The levels, in eV, are:

```
on the mesh  k = 0.0000 0.5000 0.0000  highest filled 3.6958  lowest empty 4.1820
at an edge   k = 0.0000 0.5000 0.0000  highest filled 3.6960  lowest empty 4.1820
```

The gap is 4.1820 − 3.6960 = 0.4860 eV.

At a target of 3.00 GPa the points were:

```
point 1
DAV:  12    -0.673694633300E+03    0.57425E-06   -0.92071E-07  1680   0.613E-03
   1 F= -.67369463E+03 E0= -.67369463E+03  d E =-.460994E-16
  in kB      27.34052    27.83012    27.97023     0.00000     0.00000     0.30882
  largest force 116.3 meV/Å
point 2
DAV:  10    -0.673672664454E+03   -0.26141E-06   -0.20235E-06  1744   0.742E-03
   1 F= -.67367266E+03 E0= -.67367266E+03  d E =-.674098E-12
  in kB      28.73171    28.46408    28.79517     0.00000     0.00000    -0.13641
  largest force 22.0 meV/Å
point 3
DAV:   8    -0.673667623402E+03   -0.11457E-05   -0.68783E-06  2216   0.923E-03
   1 F= -.67366762E+03 E0= -.67366762E+03  d E =-.826822E-16
  in kB      28.80268    28.52459    28.70153     0.00000     0.00000    -0.08413
  largest force 7.7 meV/Å
```

The last point's cell, positions and forces are:

```
  volume of cell :     1042.54
      direct lattice vectors                 reciprocal lattice vectors
     0.000000000 -3.542265749 -0.000000000     0.035248571 -0.282305189  0.001371305
    14.192956302  1.771132874 -0.205222921     0.070497141 -0.000000000  0.002742609
    -0.807187591  0.000000000 20.748276886     0.000697293 -0.000000000  0.048223901

 POSITION                                       TOTAL-FORCE (eV/Angst)
 -----------------------------------------------------------------------------------
      8.19021      0.00000      0.16229        -0.001586     -0.000000     -0.002482
      0.95911      0.00000     15.20296        -0.000304     -0.000000     -0.004623
     13.03911      0.00000      7.83183        -0.003009      0.000000      0.000811
      6.57476     -0.00000      0.32414         0.001926      0.000000      0.002290
      2.53960      0.00000     15.54469         0.006094      0.000000      0.000886
      0.95971     -1.77113      4.60424        -0.001809     -0.000000     -0.002118
     -0.54296      0.00000     15.81887         0.004724      0.000000      0.004323
     13.70493      0.00000      9.32542        -0.001676     -0.000000     -0.004215
      7.18907     -1.77113     16.19686         0.003877      0.000000      0.000641
     11.62430      0.00000      7.02688         0.003108      0.000000      0.000173
      9.63754     -0.00000      0.89206        -0.000990      0.000000      0.002304
      4.87753     -1.77113      9.94300         0.000840     -0.000000     -0.002723
      5.80140     -0.00000      2.43939        -0.000557      0.000000      0.000879
      3.57163     -1.77113     14.55239         0.001356     -0.000000     -0.001699
      2.75705     -0.00000     17.79394         0.001671      0.000000      0.002356
      6.23362      0.00000     17.28324        -0.000130      0.000000      0.002276
      2.35752     -1.77113      2.84303        -0.001455     -0.000000     -0.000817
     13.23024      0.00000      3.16419        -0.000160      0.000000      0.000691
      2.65649      0.00000      0.09676         0.000241      0.000000      0.000296
     13.03699      0.00000     20.53890        -0.000111     -0.000000     -0.003551
      4.90502     -1.77113     19.93665        -0.002146      0.000000     -0.000227
     13.37543     -1.77113     17.83856        -0.002137      0.000000      0.002473
      0.91991      0.00000      9.83574         0.001982      0.000000     -0.000217
     12.20589      0.00000     10.97741        -0.004373      0.000000      0.003289
      4.60759      0.00000     11.38440        -0.001444     -0.000000     -0.001374
      9.44917     -1.77113     16.29547        -0.001963      0.000000      0.001882
      6.94580     -1.77113     13.94284         0.001533     -0.000000     -0.001594
     10.62716     -1.77113     13.07214         0.003778      0.000000      0.000700
      8.35530      0.00000     11.36342        -0.002425      0.000000      0.000875
     12.54054     -0.00000     14.73233        -0.003204     -0.000000     -0.006961
      9.82478      0.00000      8.38596        -0.004438     -0.000000     -0.000672
     10.90214     -1.77113      0.19191         0.000928     -0.000000     -0.001030
      9.35929      0.00000      3.13743        -0.000820      0.000000      0.001384
      1.18388     -0.00000      6.05397         0.002287     -0.000000     -0.001285
      6.72091     -1.77113      8.62650        -0.000132      0.000000      0.003134
      3.42263     -1.77113      8.19652        -0.001976      0.000000      0.000901
      7.71918     -0.00000      5.84082         0.000080      0.000000      0.001536
      4.83372     -1.77113      5.11031        -0.001159      0.000000      0.000315
     11.46369     -1.77113      5.60196        -0.006196     -0.000000     -0.001686
      1.04977     -1.77113     19.05842         0.001868      0.000000      0.002353
      0.46378      0.00000      1.76652         0.001566     -0.000000     -0.001049
     10.10523     -1.77113     10.44235         0.001764     -0.000000     -0.001704
      9.06339     -0.00000     14.15220         0.004037      0.000000      0.001569
      7.36115     -1.77113      3.91958         0.000362      0.000000      0.001132
      5.21463      0.00000      7.01913         0.000181      0.000000      0.000557
 -----------------------------------------------------------------------------------
    total drift:                               -0.000026     -0.000238     -0.019185
```

The levels, in eV, are:

```
on the mesh  k = 0.0000 0.5000 0.0000  highest filled 4.1964  lowest empty 4.6089
at an edge   k = 0.0000 0.5000 0.0000  highest filled 4.1965  lowest empty 4.6090
```

The gap is 4.6089 − 4.1965 = 0.4124 eV.

Together, the points are:

| pressure (GPa) | volume (Å³/atom) | energy (meV/atom) | a, b, c (Å) | space group | gap (eV) | Si–O (Å) | Si–Se (Å) | Zr–Se (Å) |
| --- | --- | --- | --- | --- | --- | --- | --- | --- |
| 0.000 | 25.983 | 0.00 | 30.0804, 3.5744, 21.7564 | Cm | 0.569 | 1.6280 | 2.2886 | 2.7637 |
| 0.503 | 25.255 | 1.11 | 29.6943, 3.5680, 21.4637 | Cm | 0.541 | 1.6274 | 2.2858 | 2.7589 |
| 1.503 | 24.250 | 7.22 | 29.0881, 3.5567, 21.1140 | Cm | 0.486 | 1.6263 | 2.2807 | 2.7503 |
| 3.003 | 23.167 | 22.16 | 28.3889, 3.5423, 20.7640 | Cm | 0.412 | 1.6247 | 2.2737 | 2.7391 |

By 3.00 GPa the crystal's lengths have changed by -3.75% on average, and its mean bond lengths by -0.20% for Si–O, -0.65% for Si–Se and -0.89% for Zr–Se. The columns of bonds follow the same pairs of atoms at every pressure, those that at rest are within 1.2 times an atom's nearest distance and under 1 Å longer than the sum of the covalent radii, or else under 1.1 times that sum, counting only a cation's distances to anions. No kind of bond shortens nearly as much as the cell, so the volume is lost largely by bending or from the spaces between the polyhedra.

The Birch–Murnaghan equation of third order is P = (3K/2)(x⁷ − x⁵)[1 + (3/4)(K′ − 4)(x² − 1)], with x = (V₀/V)^(1/3). With V₀ held at 25.983 Å³/atom, a fit to 4 points gives K = 16.0 ± 0.4 GPa and K′ = 9.11 ± 0.62, where the error bars are the standard errors of the fit. It returns the pressures 0.000 0.515 1.494 3.006 GPa, and misses none by more than 0.013. A single crystal under pressure has the same stress everywhere, so K should equal Reuss's bound from the elastic tensor, which is 15.2 GPa.

The parabola through the three points nearest to zero pressure gives the gap a slope of -55.7 ± 2.3 meV/GPa. Against the logarithm of the volume the slope, which is the gap's deformation potential, is +0.83 ± 0.10 eV. The error bar is the largest change as further points join the fit.

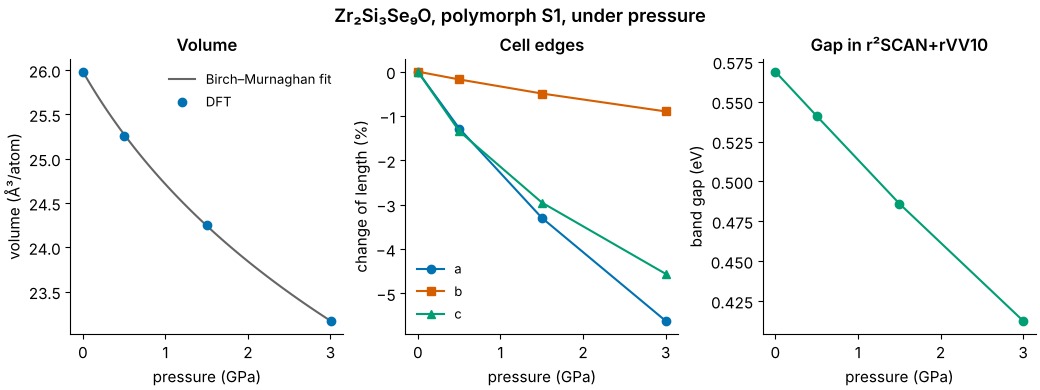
The volume of polymorph S1 against pressure (left), and the change in its cell's edges (middle) and its gap in DFT (right). That is the conventional Cm cell of these runs, whose a, b and c at rest are 30.08, 3.57 and 21.76 Å. At 3.00 GPa the volume is 10.8% smaller than at rest.

### As a strained film

The (0 0 1) planes are the lattice's most widely spaced, with the normal (0.00, 0.00, 1.00), and are the one orientation tried for a film. That plane is stretched or squeezed equally in all directions, as a substrate would hold it, with a positive misfit for a stretch, while the atoms, the thickness and the tilt of the cell's third axis relax. The cell is bulk crystal, with no surface or interface.

At a misfit of -2.0% the points were:

```
point 1
DAV:  12    -0.674407310749E+03   -0.19440E-05   -0.21124E-06  1848   0.696E-03
   1 F= -.67440731E+03 E0= -.67440731E+03  d E =-.505432E-12
  in kB       2.73349    28.66194    -2.98875     0.00000     0.00000     0.01128
  largest force 53.4 meV/Å
point 2
DAV:  11    -0.674411339056E+03   -0.12462E-05   -0.17716E-06  1720   0.715E-03
   1 F= -.67441134E+03 E0= -.67441134E+03  d E =-.170298E-15
  in kB       4.01536    29.73340    -1.14251     0.00000     0.00000    -0.03111
  largest force 15.0 meV/Å
point 3
DAV:   8    -0.674411539609E+03   -0.65806E-06   -0.59195E-06  2040   0.110E-02
   1 F= -.67441154E+03 E0= -.67441154E+03  d E =-.316448E-11
  in kB       3.98660    29.71623    -1.09302     0.00000     0.00000    -0.06858
  largest force 4.6 meV/Å
```

The last point's cell, positions and forces are:

```
  volume of cell :     1142.24
      direct lattice vectors                 reciprocal lattice vectors
    -0.000000006 -3.502868300 -0.000000000     0.033925349 -0.285480331  0.000903628
    14.739306244  1.751434125 -0.039961898     0.067850698 -0.000000000  0.001807257
    -0.589323724 -0.000000000 22.125257535     0.000122550 -0.000000000  0.045200478

 POSITION                                       TOTAL-FORCE (eV/Angst)
 -----------------------------------------------------------------------------------
      8.63633     -0.00000      0.57774        -0.001409      0.000000     -0.000888
      1.16542     -0.00000     16.61982        -0.000016      0.000000     -0.002114
     13.45191     -0.00000      8.53337         0.002884     -0.000000     -0.003643
      7.00880     -0.00000      0.63947         0.000139     -0.000000     -0.000499
      2.75806     -0.00000     16.92041        -0.000356      0.000000      0.003436
      1.09064     -1.75143      4.75654        -0.000098      0.000000     -0.002146
     -0.37038     -0.00000     17.15337         0.001831     -0.000000      0.003551
     14.21811     -0.00000      9.97410        -0.000063      0.000000      0.000208
      7.55385     -1.75143     17.03661         0.001522     -0.000000     -0.000721
     12.03001     -0.00000      7.74181         0.000515     -0.000000      0.000644
     10.06234     -0.00000      1.35306        -0.001683      0.000000      0.000309
      5.13570     -1.75143     10.34104         0.000444     -0.000000     -0.001492
      6.18593     -0.00000      2.75576         0.000467     -0.000000      0.000648
      3.77770     -1.75143     15.88321         0.002712     -0.000000     -0.000901
      3.06305     -0.00000     19.17878         0.000715     -0.000000     -0.000081
      6.61549     -0.00000     18.17338        -0.002684      0.000000      0.002858
      2.50579     -1.75143      2.99366        -0.000755      0.000000      0.000541
     13.90425     -0.00000      3.48741        -0.001132      0.000000      0.001958
      2.77175     -0.00000      0.12185         0.000647     -0.000000      0.001477
     14.48444     -0.00000      0.06767        -0.002033      0.000000     -0.001981
      5.59427     -1.75143     21.56571        -0.000524      0.000000     -0.002307
     14.16465     -1.75143     19.36608        -0.001289      0.000000      0.001225
      0.92575     -0.00000     10.17478         0.002121     -0.000000     -0.001537
     12.82572     -0.00000     11.74987         0.000682     -0.000000      0.003147
      4.88556     -0.00000     11.79987         0.000088     -0.000000      0.002790
      9.82363     -1.75143     17.08542         0.001200     -0.000000      0.001947
      7.32606     -1.75143     14.77284        -0.000865      0.000000     -0.002379
     11.24768     -1.75143     14.00897         0.002411     -0.000000     -0.001321
      8.88777     -0.00000     12.15812        -0.002313      0.000000      0.000948
     13.25185     -0.00000     16.18545        -0.003062      0.000000     -0.001556
     10.28740     -0.00000      9.20266         0.000078     -0.000000      0.000565
     11.36690     -1.75143      0.69438         0.000392     -0.000000     -0.001644
      9.72955     -0.00000      3.60073        -0.000346      0.000000     -0.001486
      1.29828     -0.00000      6.22499        -0.003025      0.000000      0.000435
      7.00229     -1.75143      9.06303         0.002705     -0.000000      0.000499
      3.68238     -1.75143      8.57922        -0.000951      0.000000      0.002174
      8.05760     -0.00000      6.29334        -0.000898      0.000000      0.001865
      5.13375     -1.75143      5.47270         0.001644     -0.000000     -0.001843
     11.87944     -1.75143      6.29345        -0.001011      0.000000     -0.002393
      1.32745     -1.75143     20.45727         0.001337     -0.000000      0.001103
      0.60114     -0.00000      1.88307         0.002297     -0.000000      0.002235
     10.69410     -1.75143     11.29906        -0.002535      0.000000      0.002579
      9.52146     -0.00000     14.92150        -0.000074      0.000000     -0.001893
      7.70163     -1.75143      4.33719        -0.001998      0.000000     -0.000899
      5.51173     -0.00000      7.41157         0.002286     -0.000000     -0.003413
 -----------------------------------------------------------------------------------
    total drift:                                0.001474     -0.000238     -0.001607
```

The levels, in eV, are:

```
on the mesh  k = 0.0000 0.5000 0.0000  highest filled 3.3903  lowest empty 3.7229
at an edge   k = 0.0000 0.5000 0.0000  highest filled 3.3902  lowest empty 3.7229
```

The gap is 3.7229 − 3.3903 = 0.3326 eV.

At a misfit of +2.0% the points were:

```
point 1
DAV:  12    -0.674432117620E+03   -0.72856E-06   -0.13749E-06  1696   0.499E-03
   1 F= -.67443212E+03 E0= -.67443212E+03  d E =-.691561E-11
  in kB      -3.59281   -27.16225     0.35824     0.00000     0.00000     0.17102
  largest force 58.6 meV/Å
point 2
DAV:  11    -0.674436634037E+03   -0.93414E-06   -0.14034E-06  1624   0.555E-03
   1 F= -.67443663E+03 E0= -.67443663E+03  d E =-.151984E-27
  in kB      -4.35691   -28.03228    -1.26668     0.00000     0.00000     0.01671
  largest force 22.6 meV/Å
point 3
DAV:   8    -0.674437062186E+03    0.12017E-05   -0.11308E-05  2360   0.105E-02
   1 F= -.67443706E+03 E0= -.67443706E+03  d E =-.849477E-23
  in kB      -4.36359   -28.05696    -1.27504     0.00000     0.00000    -0.05385
  largest force 8.4 meV/Å
```

The last point's cell, positions and forces are:

```
  volume of cell :     1196.05
      direct lattice vectors                 reciprocal lattice vectors
     0.000000006 -3.645842500  0.000000000     0.032592009 -0.274285025  0.000823634
    15.340944589  1.822921275  0.009475688     0.065184017  0.000000000  0.001647269
    -0.540399121  0.000000000 21.384114746    -0.000028884  0.000000000  0.046762955

 POSITION                                       TOTAL-FORCE (eV/Angst)
 -----------------------------------------------------------------------------------
      8.90853      0.00000      0.48871         0.001117      0.000000      0.000833
      1.36086      0.00000     15.83760         0.001109      0.000000      0.000744
     13.97002      0.00000      8.27248         0.002959      0.000000     -0.004770
      7.28020      0.00000      0.58016        -0.003071     -0.000000     -0.002044
      2.94910      0.00000     16.17760         0.002657      0.000000     -0.000049
      1.22350     -1.82292      4.67303         0.001029      0.000000      0.001342
     -0.17556      0.00000     16.37907        -0.001579     -0.000000     -0.000352
     14.72128      0.00000      9.72238         0.000245      0.000000      0.003525
      7.86159     -1.82292     16.55057        -0.001310     -0.000000      0.002599
     12.55188      0.00000      7.47098        -0.003594     -0.000000     -0.001510
     10.33848      0.00000      1.26618         0.001211      0.000000     -0.002417
      5.41807     -1.82292     10.20632        -0.001022     -0.000000      0.002877
      6.47401      0.00000      2.70493         0.000972      0.000000     -0.001110
      3.97932     -1.82292     15.19830        -0.002231     -0.000000      0.001982
      3.21833      0.00000     18.44154        -0.001499     -0.000000      0.001167
      6.87439      0.00000     17.59702         0.002895      0.000000     -0.002752
      2.63156     -1.82292      2.90582        -0.001629     -0.000000      0.001957
     14.64128      0.00000      3.45015        -0.000950     -0.000000      0.000442
      2.87982      0.00000      0.07210        -0.001675     -0.000000     -0.001709
     15.19628      0.00000      0.09104         0.000400      0.000000      0.002952
      5.89831     -1.82292     20.81860         0.001729      0.000000      0.002445
     -0.37303      0.00000     18.64027         0.000872      0.000000      0.000057
      0.79486      0.00000      9.88787        -0.001956     -0.000000     -0.000892
     13.28630      0.00000     11.47183        -0.001026     -0.000000     -0.001832
      5.20173      0.00000     11.63628         0.002981      0.000000     -0.006087
     10.13156     -1.82292     16.69717         0.000726      0.000000      0.000354
      7.74586     -1.82292     14.28254         0.004685      0.000000      0.001190
     11.64989     -1.82292     13.71510        -0.001739     -0.000000      0.001997
      9.38172      0.00000     11.79360         0.002060      0.000000     -0.000575
     14.04598      0.00000     15.51841         0.001949      0.000000      0.002238
     10.79149      0.00000      8.91784         0.000797      0.000000     -0.000400
     11.61824     -1.82292      0.63166        -0.001457     -0.000000      0.001600
      9.98872      0.00000      3.51518        -0.000369     -0.000000     -0.000369
      1.43641      0.00000      6.10603        -0.006610     -0.000000     -0.005221
      7.27197     -1.82292      8.90213        -0.000114     -0.000000     -0.000112
      3.93900     -1.82292      8.46806         0.000706      0.000000      0.000991
      8.30449      0.00000      6.17547        -0.000474     -0.000000     -0.001866
      5.41366     -1.82292      5.39066         0.000802      0.000000      0.003191
     12.42067     -1.82292      6.05655        -0.000254     -0.000000      0.001602
      1.48934     -1.82292     19.69978         0.002768      0.000000     -0.000353
      0.73198      0.00000      1.81268         0.000036      0.000000     -0.000207
     11.18055     -1.82292     10.99803        -0.002129     -0.000000      0.000047
      9.91196      0.00000     14.53759         0.000213      0.000000      0.000210
      7.97628     -1.82292      4.25351        -0.000181     -0.000000      0.002150
      5.76641      0.00000      7.29673        -0.000049     -0.000000     -0.003863
 -----------------------------------------------------------------------------------
    total drift:                               -0.012403      0.000174     -0.002903
```

The levels, in eV, are:

```
on the mesh  k = 0.0000 0.5000 0.0000  highest filled 2.6547  lowest empty 3.4149
at an edge   k = 0.0000 0.5000 0.0000  highest filled 2.6548  lowest empty 3.4149
```

The gap is 3.4149 − 2.6548 = 0.7601 eV.

The stress that the unstrained cell keeps does work on any strain, which would favour one sign. So the strain energy is the energy less V₀ σ₀:ε, where ε is the whole strain of the relaxed cell. Together, the points are:

| misfit (%) | energy (meV/atom) | strain energy (meV/atom) | from the elastic tensor (meV/atom) | mean tension in the plane (GPa) | strain along the normal (%) | space group | gap (eV) |
| --- | --- | --- | --- | --- | --- | --- | --- |
| -2.0 | 5.63 | 5.68 | 5.33 | -1.812 | 1.72 | Cm | 0.333 |
| 0.0 | 0.00 | 0.00 | 0.00 | 0.000 | 0.00 | Cm | 0.569 |
| 2.0 | 5.06 | 5.01 | 5.33 | 1.499 | -1.68 | Cm | 0.760 |

The elastic tensor gives this plane a biaxial modulus M of 82.2 GPa, an energy of M e² per volume, and a strain along the normal of -0.87 e. The strain energies depart from that as the response stops being linear.

A strain can split a band edge or change which band it is, so the gap's slope is given for each side, from the unstrained point and the nearest other. For each 1% by which the misfit rises it is +118 meV when squeezed and +96 meV when stretched.

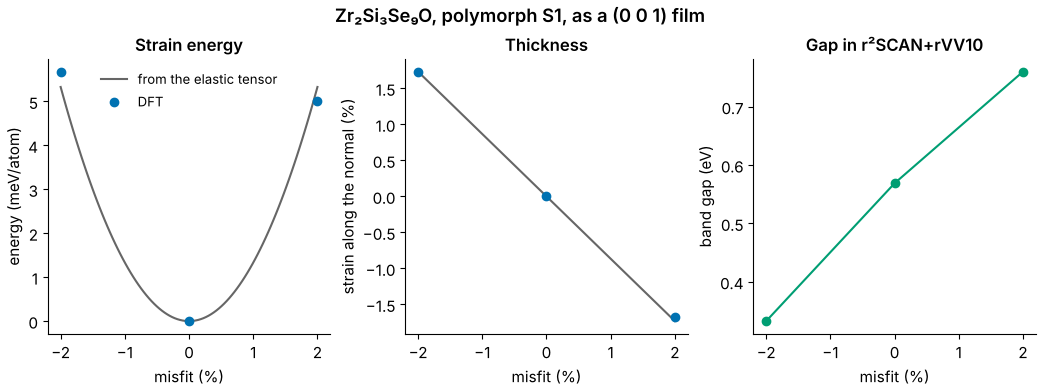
The strain energy of polymorph S1 when its (0 0 1) plane is stretched or squeezed equally in all directions (left), and its strain along the normal (middle) and its gap in DFT (right). The grey lines are what the elastic tensor predicts.

### How far to trust it

The error bars are those of the fits, and leave out the functional's error and the effect of temperature. These runs follow this polymorph alone, in its own cell and symmetry, so they would miss most transitions. These gaps are those of r²SCAN+rVV10, which are usually too small, so their changes mean more than their sizes.
